# The melt: density, structure, diffusion, conductivity and viscosity: CaCu5P4O16, polymorph F2

The nominal charges in CaCu5P4O16 are Ca +2, Cu +2, P +5 and O -2.

Classical molecular dynamics of the melt in a learned interatomic potential, with diffusion from mean squared displacements and viscosity from the Green–Kubo relation. A melt has no memory of a polymorph, so this holds for the composition. The box holds 468 atoms for 82 ps, so the melt cannot part into two liquids or lose a gas as a real one might, and diffusion in so small a box is somewhat too slow. The nuclei are classical, and the potential has no explicit electrons.

A box of 468 atoms was melted at 2280 K and drawn out into a cube. Copies were run at 1.05, 1.2 and 1.35 times 1690 K, from which a slab of polymorph F2 showed signs of melting beside its melt in the runs on the crystal. The melting point may lie well below that. Each settled for 12 ps and was measured for 20 ps at zero pressure, and then ran for 50 ps at its mean volume with a weak thermostat. The time step was 2 fs.

A run is left out if it swelled to over 2.5 times the volume of the crystal at rest, as when something boils off, or if its volume drifted steadily by over 6% from the first three tenths of the measured stretch to the last three. So is any run hotter than one that swelled.

| T (K) | Volume over the crystal's | Drift (%) | Kept |
| --- | --- | --- | --- |
| 1770 | 1.22 ± 0.01 | 0.7 | yes |
| 2030 | 1.29 ± 0.02 | -2.9 | yes |
| 2280 | 1.35 ± 0.02 | 3.1 | yes |

At 2280 K the volume still changed by over 3%, so the values there are rough.

## Density and heat capacity

The enthalpy is measured from the crystal at rest, whose volume is 11.24 Å³ per atom. Errors are from five blocks, and are doubled, since a melt's blocks are correlated. The density is 1.66054 × 28.373/V, where 28.373 is the mean atomic mass.

| T set (K) | T found (K) | Enthalpy (meV/atom) | V (Å³/atom) | Density (g/cm³) |
| --- | --- | --- | --- | --- |
| 1770 | 1768 | 618.2 ± 12.4 | 13.68 ± 0.09 | 3.444 ± 0.022 |
| 2030 | 2027 | 717.9 ± 8.3 | 14.45 ± 0.21 | 3.260 ± 0.047 |
| 2280 | 2289 | 818.5 ± 12.9 | 15.17 ± 0.21 | 3.106 ± 0.043 |

A melt that is still settling, or boiling, shows a drift. These are successive tenths of each measured stretch, as the enthalpy and V.

| Tenth | 1770 K | 2030 K | 2280 K |
| --- | --- | --- | --- |
| 1 | 626.3, 13.65 | 704.3, 14.64 | 817.3, 15.07 |
| 2 | 604.6, 13.65 | 727.5, 14.55 | 806.3, 14.96 |
| 3 | 597.1, 13.63 | 734.5, 14.69 | 793.7, 14.82 |
| 4 | 599.7, 13.49 | 730.1, 14.66 | 799.8, 15.03 |
| 5 | 620.5, 13.67 | 732.9, 14.66 | 819.3, 14.97 |
| 6 | 610.6, 13.64 | 708.9, 14.42 | 831.1, 15.33 |
| 7 | 645.5, 13.82 | 710.6, 14.32 | 834.7, 15.27 |
| 8 | 625.3, 13.85 | 710.8, 14.45 | 831.5, 15.21 |
| 9 | 627.3, 13.79 | 702.0, 14.10 | 822.4, 15.37 |
| 10 | 625.4, 13.60 | 717.3, 14.06 | 828.9, 15.68 |

A straight line's slope is Σ (T − T̄) y / Σ (T − T̄)², with the temperatures found, and its error is from the points' errors or their scatter, whichever is larger. With y = ln V the expansion is 26.92/135722 = 198 ± 29 × 10⁻⁶/K, and with y the enthalpy the heat capacity is 52169/135722 = 0.3844 meV/K per atom, or 4.46 ± 0.40 k.

## Structure

g(r) is the density of one element's atoms at a distance r from another's, over their mean density. It was gathered in steps of 0.05 Å, and is printed in steps of 0.1 Å from the first that isn't empty.

At 1770 K:

| r (Å) | O–O | O–P | O–Ca | O–Cu | P–P | P–Ca | P–Cu | Ca–Ca | Ca–Cu | Cu–Cu |
| --- | --- | --- | --- | --- | --- | --- | --- | --- | --- | --- |
| 1.15 | 0.04 | 0 | 0 | 0 | 0 | 0 | 0 | 0 | 0 | 0 |
| 1.25 | 0.04 | 0 | 0 | 0 | 0 | 0 | 0 | 0 | 0 | 0 |
| 1.35 | 0 | 0.20 | 0 | 0 | 0 | 0 | 0 | 0 | 0 | 0 |
| 1.45 | 0 | 7.09 | 0 | 0 | 0 | 0 | 0 | 0 | 0 | 0 |
| 1.55 | 0 | 14.89 | 0 | 0 | 0 | 0 | 0 | 0 | 0 | 0 |
| 1.65 | 0 | 5.99 | 0 | 0.27 | 0 | 0 | 0 | 0 | 0 | 0 |
| 1.75 | 0 | 0.99 | 0 | 1.83 | 0 | 0 | 0 | 0 | 0 | 0 |
| 1.85 | 0 | 0.09 | 0.01 | 3.89 | 0 | 0 | 0 | 0 | 0 | 0 |
| 1.95 | 0 | 0.01 | 0.18 | 4.12 | 0 | 0 | 0 | 0 | 0 | 0 |
| 2.05 | 0.01 | 0 | 0.82 | 2.94 | 0 | 0 | 0 | 0 | 0 | 0 |
| 2.15 | 0.06 | 0 | 1.83 | 1.83 | 0 | 0 | 0 | 0 | 0 | 0 |
| 2.25 | 0.41 | 0 | 2.67 | 1.17 | 0 | 0 | 0.03 | 0 | 0 | 0 |
| 2.35 | 1.30 | 0 | 2.84 | 0.84 | 0 | 0 | 0.22 | 0 | 0 | 0.05 |
| 2.45 | 2.41 | 0 | 2.42 | 0.64 | 0 | 0 | 0.67 | 0 | 0 | 0.07 |
| 2.55 | 2.71 | 0.01 | 2.00 | 0.53 | 0 | 0.03 | 1.39 | 0 | 0 | 0.15 |
| 2.65 | 2.14 | 0.03 | 1.55 | 0.51 | 0.02 | 0.13 | 1.76 | 0 | 0.01 | 0.25 |
| 2.75 | 1.46 | 0.07 | 1.18 | 0.50 | 0.07 | 0.44 | 2.09 | 0 | 0.06 | 0.46 |
| 2.85 | 1.09 | 0.12 | 0.96 | 0.53 | 0.17 | 0.91 | 2.47 | 0 | 0.12 | 0.60 |
| 2.95 | 1.02 | 0.20 | 0.80 | 0.55 | 0.18 | 1.51 | 2.95 | 0.03 | 0.24 | 0.79 |
| 3.05 | 1.00 | 0.30 | 0.66 | 0.63 | 0.14 | 2.07 | 3.28 | 0 | 0.42 | 0.92 |
| 3.15 | 0.97 | 0.43 | 0.63 | 0.69 | 0.08 | 2.51 | 3.38 | 0 | 0.63 | 1.09 |
| 3.25 | 0.92 | 0.55 | 0.58 | 0.78 | 0.03 | 2.49 | 3.04 | 0.17 | 0.80 | 1.20 |
| 3.35 | 0.87 | 0.69 | 0.62 | 0.86 | 0.03 | 2.88 | 2.36 | 0.25 | 1.12 | 1.34 |
| 3.45 | 0.85 | 0.80 | 0.64 | 0.95 | 0.05 | 3.00 | 1.58 | 0.34 | 1.17 | 1.34 |
| 3.55 | 0.86 | 0.93 | 0.64 | 1.06 | 0.14 | 3.01 | 1.07 | 0.76 | 1.48 | 1.33 |
| 3.65 | 0.87 | 1.04 | 0.75 | 1.13 | 0.26 | 2.90 | 0.80 | 1.06 | 1.41 | 1.27 |
| 3.75 | 0.87 | 1.18 | 0.82 | 1.21 | 0.40 | 2.29 | 0.60 | 1.23 | 1.46 | 1.20 |
| 3.85 | 0.83 | 1.24 | 0.93 | 1.27 | 0.54 | 1.62 | 0.53 | 1.07 | 1.45 | 1.17 |
| 3.95 | 0.79 | 1.37 | 1.00 | 1.30 | 0.75 | 1.36 | 0.49 | 1.30 | 1.44 | 1.02 |
| 4.05 | 0.79 | 1.44 | 1.08 | 1.34 | 0.94 | 0.88 | 0.45 | 1.55 | 1.31 | 1.01 |
| 4.15 | 0.78 | 1.44 | 1.18 | 1.35 | 1.14 | 0.73 | 0.48 | 1.50 | 1.29 | 1.05 |
| 4.25 | 0.79 | 1.40 | 1.27 | 1.32 | 1.29 | 0.62 | 0.48 | 1.31 | 1.12 | 0.97 |
| 4.35 | 0.83 | 1.32 | 1.32 | 1.23 | 1.48 | 0.56 | 0.50 | 1.55 | 1.10 | 0.97 |
| 4.45 | 0.89 | 1.25 | 1.37 | 1.09 | 1.61 | 0.50 | 0.51 | 1.33 | 1.02 | 1.00 |
| 4.55 | 0.94 | 1.16 | 1.36 | 0.98 | 1.65 | 0.46 | 0.56 | 1.26 | 0.97 | 0.96 |
| 4.65 | 1.01 | 1.08 | 1.29 | 0.90 | 1.76 | 0.43 | 0.59 | 1.00 | 0.90 | 1.00 |
| 4.75 | 1.07 | 1.04 | 1.22 | 0.86 | 1.77 | 0.40 | 0.62 | 1.14 | 0.93 | 1.02 |
| 4.85 | 1.14 | 1.02 | 1.12 | 0.84 | 1.83 | 0.50 | 0.65 | 0.83 | 0.95 | 1.02 |
| 4.95 | 1.21 | 0.99 | 1.04 | 0.82 | 1.76 | 0.51 | 0.70 | 1.05 | 0.94 | 1.12 |
| 5.05 | 1.21 | 0.99 | 0.93 | 0.82 | 1.76 | 0.52 | 0.74 | 1.05 | 0.95 | 1.12 |
| 5.15 | 1.22 | 0.95 | 0.89 | 0.82 | 1.69 | 0.52 | 0.78 | 0.86 | 0.96 | 1.13 |
| 5.25 | 1.21 | 0.95 | 0.84 | 0.84 | 1.67 | 0.60 | 0.85 | 0.93 | 0.99 | 1.18 |
| 5.35 | 1.18 | 0.96 | 0.80 | 0.86 | 1.59 | 0.64 | 0.89 | 0.90 | 1.07 | 1.16 |
| 5.45 | 1.13 | 0.97 | 0.79 | 0.85 | 1.48 | 0.65 | 0.94 | 0.82 | 1.13 | 1.21 |
| 5.55 | 1.09 | 0.99 | 0.82 | 0.86 | 1.39 | 0.73 | 1.00 | 0.85 | 1.12 | 1.15 |
| 5.65 | 1.05 | 1.01 | 0.82 | 0.88 | 1.24 | 0.82 | 0.99 | 0.91 | 1.24 | 1.17 |
| 5.75 | 1.00 | 1.05 | 0.84 | 0.91 | 1.14 | 0.85 | 0.99 | 0.91 | 1.18 | 1.15 |
| 5.85 | 0.98 | 1.06 | 0.84 | 0.94 | 1.03 | 0.92 | 1.01 | 1.10 | 1.25 | 1.12 |
| 5.95 | 0.95 | 1.08 | 0.87 | 0.97 | 0.97 | 0.92 | 1.04 | 1.00 | 1.23 | 1.03 |

At 2030 K:

| r (Å) | O–O | O–P | O–Ca | O–Cu | P–P | P–Ca | P–Cu | Ca–Ca | Ca–Cu | Cu–Cu |
| --- | --- | --- | --- | --- | --- | --- | --- | --- | --- | --- |
| 1.15 | 0.08 | 0 | 0 | 0 | 0 | 0 | 0 | 0 | 0 | 0 |
| 1.25 | 0.08 | 0 | 0 | 0 | 0 | 0 | 0 | 0 | 0 | 0 |
| 1.35 | 0 | 0.32 | 0 | 0 | 0 | 0 | 0 | 0 | 0 | 0 |
| 1.45 | 0 | 7.54 | 0 | 0 | 0 | 0 | 0 | 0 | 0 | 0 |
| 1.55 | 0 | 14.76 | 0 | 0.02 | 0 | 0 | 0 | 0 | 0 | 0 |
| 1.65 | 0 | 6.54 | 0 | 0.41 | 0 | 0 | 0 | 0 | 0 | 0 |
| 1.75 | 0 | 1.35 | 0 | 2.12 | 0 | 0 | 0 | 0 | 0 | 0 |
| 1.85 | 0 | 0.22 | 0.02 | 3.90 | 0 | 0 | 0 | 0 | 0 | 0 |
| 1.95 | 0 | 0.04 | 0.22 | 3.82 | 0 | 0 | 0 | 0 | 0 | 0 |
| 2.05 | 0.01 | 0.01 | 0.90 | 2.74 | 0 | 0 | 0 | 0 | 0 | 0 |
| 2.15 | 0.09 | 0 | 1.97 | 1.80 | 0 | 0 | 0.01 | 0 | 0 | 0.01 |
| 2.25 | 0.47 | 0 | 2.76 | 1.20 | 0 | 0 | 0.04 | 0 | 0 | 0.04 |
| 2.35 | 1.35 | 0 | 2.65 | 0.87 | 0 | 0 | 0.26 | 0 | 0 | 0.10 |
| 2.45 | 2.39 | 0.01 | 2.39 | 0.68 | 0 | 0 | 0.74 | 0 | 0 | 0.17 |
| 2.55 | 2.70 | 0.02 | 1.90 | 0.57 | 0.01 | 0.03 | 1.38 | 0 | 0.02 | 0.26 |
| 2.65 | 2.20 | 0.03 | 1.53 | 0.54 | 0.05 | 0.15 | 1.89 | 0 | 0.02 | 0.40 |
| 2.75 | 1.47 | 0.07 | 1.16 | 0.58 | 0.15 | 0.47 | 2.15 | 0 | 0.08 | 0.53 |
| 2.85 | 1.10 | 0.13 | 0.97 | 0.56 | 0.34 | 0.97 | 2.52 | 0 | 0.24 | 0.71 |
| 2.95 | 0.96 | 0.20 | 0.81 | 0.60 | 0.46 | 1.42 | 2.85 | 0.03 | 0.37 | 0.90 |
| 3.05 | 0.95 | 0.29 | 0.78 | 0.65 | 0.39 | 1.95 | 3.04 | 0.03 | 0.45 | 1.00 |
| 3.15 | 0.91 | 0.41 | 0.70 | 0.72 | 0.23 | 2.40 | 3.16 | 0.13 | 0.66 | 1.15 |
| 3.25 | 0.91 | 0.55 | 0.68 | 0.79 | 0.11 | 2.64 | 2.82 | 0.10 | 0.93 | 1.18 |
| 3.35 | 0.89 | 0.66 | 0.64 | 0.86 | 0.07 | 2.94 | 2.18 | 0.21 | 1.11 | 1.23 |
| 3.45 | 0.87 | 0.76 | 0.67 | 0.94 | 0.07 | 3.00 | 1.57 | 0.25 | 1.27 | 1.27 |
| 3.55 | 0.87 | 0.90 | 0.69 | 1.03 | 0.14 | 3.29 | 1.10 | 0.65 | 1.38 | 1.30 |
| 3.65 | 0.87 | 1.00 | 0.78 | 1.10 | 0.23 | 2.86 | 0.80 | 0.52 | 1.34 | 1.20 |
| 3.75 | 0.83 | 1.13 | 0.84 | 1.18 | 0.31 | 2.11 | 0.65 | 0.68 | 1.46 | 1.11 |
| 3.85 | 0.83 | 1.23 | 0.91 | 1.27 | 0.47 | 1.86 | 0.56 | 0.93 | 1.38 | 1.11 |
| 3.95 | 0.81 | 1.31 | 1.01 | 1.30 | 0.65 | 1.41 | 0.56 | 0.94 | 1.45 | 1.09 |
| 4.05 | 0.78 | 1.39 | 1.03 | 1.30 | 0.87 | 1.02 | 0.53 | 1.00 | 1.30 | 1.00 |
| 4.15 | 0.79 | 1.40 | 1.18 | 1.34 | 0.95 | 0.74 | 0.52 | 1.02 | 1.31 | 0.99 |
| 4.25 | 0.82 | 1.36 | 1.24 | 1.32 | 1.16 | 0.66 | 0.54 | 0.98 | 1.22 | 0.96 |
| 4.35 | 0.84 | 1.29 | 1.34 | 1.23 | 1.27 | 0.57 | 0.56 | 1.25 | 1.17 | 0.95 |
| 4.45 | 0.89 | 1.23 | 1.36 | 1.10 | 1.48 | 0.50 | 0.56 | 0.97 | 1.13 | 0.99 |
| 4.55 | 0.95 | 1.15 | 1.36 | 0.98 | 1.52 | 0.56 | 0.59 | 0.90 | 1.07 | 0.96 |
| 4.65 | 1.00 | 1.11 | 1.32 | 0.93 | 1.63 | 0.46 | 0.63 | 0.88 | 1.01 | 1.01 |
| 4.75 | 1.07 | 1.06 | 1.22 | 0.86 | 1.68 | 0.52 | 0.66 | 0.81 | 1.00 | 0.98 |
| 4.85 | 1.12 | 1.03 | 1.13 | 0.83 | 1.67 | 0.50 | 0.71 | 0.84 | 0.98 | 1.02 |
| 4.95 | 1.16 | 0.99 | 0.99 | 0.83 | 1.67 | 0.55 | 0.74 | 0.69 | 0.99 | 1.00 |
| 5.05 | 1.18 | 0.99 | 0.94 | 0.84 | 1.67 | 0.56 | 0.79 | 0.96 | 1.02 | 1.06 |
| 5.15 | 1.20 | 0.96 | 0.90 | 0.84 | 1.69 | 0.61 | 0.82 | 0.88 | 0.99 | 1.08 |
| 5.25 | 1.20 | 0.95 | 0.88 | 0.85 | 1.66 | 0.61 | 0.88 | 0.88 | 1.00 | 1.13 |
| 5.35 | 1.17 | 0.96 | 0.84 | 0.85 | 1.58 | 0.67 | 0.90 | 0.97 | 1.03 | 1.14 |
| 5.45 | 1.14 | 0.97 | 0.83 | 0.87 | 1.50 | 0.68 | 0.94 | 0.99 | 1.10 | 1.16 |
| 5.55 | 1.10 | 0.98 | 0.81 | 0.88 | 1.43 | 0.70 | 0.96 | 0.72 | 1.12 | 1.17 |
| 5.65 | 1.05 | 1.00 | 0.82 | 0.89 | 1.26 | 0.81 | 1.01 | 0.85 | 1.15 | 1.17 |
| 5.75 | 1.02 | 1.05 | 0.84 | 0.92 | 1.21 | 0.80 | 1.01 | 1.10 | 1.18 | 1.13 |
| 5.85 | 1.00 | 1.06 | 0.82 | 0.95 | 1.12 | 0.88 | 1.00 | 1.02 | 1.25 | 1.11 |
| 5.95 | 0.97 | 1.07 | 0.86 | 0.96 | 1.07 | 0.93 | 1.05 | 1.21 | 1.21 | 1.09 |

At 2280 K:

| r (Å) | O–O | O–P | O–Ca | O–Cu | P–P | P–Ca | P–Cu | Ca–Ca | Ca–Cu | Cu–Cu |
| --- | --- | --- | --- | --- | --- | --- | --- | --- | --- | --- |
| 1.15 | 0.20 | 0 | 0 | 0 | 0 | 0 | 0 | 0 | 0 | 0 |
| 1.25 | 0.26 | 0 | 0 | 0 | 0 | 0 | 0 | 0 | 0 | 0 |
| 1.35 | 0.05 | 0.44 | 0 | 0 | 0 | 0 | 0 | 0 | 0 | 0 |
| 1.45 | 0 | 8.24 | 0 | 0 | 0 | 0 | 0 | 0 | 0 | 0 |
| 1.55 | 0 | 14.40 | 0 | 0.02 | 0 | 0 | 0 | 0 | 0 | 0 |
| 1.65 | 0 | 6.81 | 0 | 0.46 | 0 | 0 | 0 | 0 | 0 | 0 |
| 1.75 | 0 | 1.73 | 0 | 2.09 | 0 | 0 | 0 | 0 | 0 | 0 |
| 1.85 | 0 | 0.37 | 0.04 | 3.53 | 0 | 0 | 0 | 0 | 0 | 0 |
| 1.95 | 0 | 0.08 | 0.33 | 3.55 | 0 | 0 | 0 | 0 | 0 | 0 |
| 2.05 | 0.02 | 0.03 | 1.13 | 2.65 | 0 | 0 | 0.01 | 0 | 0 | 0.02 |
| 2.15 | 0.14 | 0.01 | 2.06 | 1.74 | 0 | 0 | 0.02 | 0 | 0 | 0.05 |
| 2.25 | 0.55 | 0.01 | 2.52 | 1.24 | 0 | 0 | 0.10 | 0 | 0 | 0.11 |
| 2.35 | 1.42 | 0.01 | 2.65 | 0.90 | 0 | 0 | 0.35 | 0 | 0 | 0.22 |
| 2.45 | 2.32 | 0.01 | 2.39 | 0.77 | 0 | 0.01 | 0.91 | 0 | 0.01 | 0.33 |
| 2.55 | 2.67 | 0.02 | 1.88 | 0.64 | 0.03 | 0.06 | 1.38 | 0 | 0.02 | 0.43 |
| 2.65 | 2.19 | 0.05 | 1.48 | 0.61 | 0.11 | 0.19 | 1.88 | 0 | 0.04 | 0.52 |
| 2.75 | 1.48 | 0.08 | 1.23 | 0.61 | 0.34 | 0.63 | 2.15 | 0 | 0.13 | 0.67 |
| 2.85 | 1.07 | 0.14 | 0.91 | 0.62 | 0.57 | 1.17 | 2.54 | 0.03 | 0.22 | 0.74 |
| 2.95 | 0.93 | 0.20 | 0.87 | 0.67 | 0.70 | 1.89 | 2.75 | 0 | 0.36 | 0.88 |
| 3.05 | 0.88 | 0.32 | 0.80 | 0.71 | 0.62 | 2.09 | 3.03 | 0.06 | 0.54 | 1.02 |
| 3.15 | 0.87 | 0.40 | 0.69 | 0.77 | 0.41 | 2.42 | 2.98 | 0.11 | 0.70 | 1.13 |
| 3.25 | 0.87 | 0.52 | 0.65 | 0.81 | 0.19 | 2.65 | 2.73 | 0.21 | 0.85 | 1.18 |
| 3.35 | 0.86 | 0.64 | 0.67 | 0.90 | 0.10 | 2.71 | 2.10 | 0.45 | 1.01 | 1.20 |
| 3.45 | 0.85 | 0.77 | 0.72 | 0.97 | 0.08 | 2.95 | 1.64 | 0.68 | 1.19 | 1.22 |
| 3.55 | 0.88 | 0.85 | 0.77 | 1.02 | 0.12 | 2.92 | 1.15 | 0.77 | 1.27 | 1.20 |
| 3.65 | 0.88 | 0.95 | 0.80 | 1.10 | 0.18 | 2.58 | 0.87 | 1.19 | 1.24 | 1.19 |
| 3.75 | 0.86 | 1.05 | 0.83 | 1.16 | 0.30 | 2.23 | 0.75 | 1.17 | 1.27 | 1.10 |
| 3.85 | 0.84 | 1.19 | 0.94 | 1.24 | 0.44 | 1.71 | 0.63 | 1.22 | 1.30 | 1.09 |
| 3.95 | 0.82 | 1.26 | 0.99 | 1.28 | 0.59 | 1.24 | 0.59 | 1.65 | 1.21 | 1.05 |
| 4.05 | 0.81 | 1.32 | 1.11 | 1.31 | 0.66 | 1.07 | 0.60 | 1.33 | 1.28 | 1.03 |
| 4.15 | 0.82 | 1.35 | 1.19 | 1.34 | 0.85 | 0.89 | 0.56 | 1.20 | 1.18 | 1.01 |
| 4.25 | 0.83 | 1.32 | 1.23 | 1.27 | 0.97 | 0.68 | 0.58 | 1.75 | 1.14 | 0.97 |
| 4.35 | 0.86 | 1.27 | 1.33 | 1.21 | 1.14 | 0.66 | 0.58 | 1.61 | 1.05 | 1.00 |
| 4.45 | 0.90 | 1.20 | 1.33 | 1.10 | 1.26 | 0.59 | 0.63 | 1.42 | 1.07 | 0.96 |
| 4.55 | 0.96 | 1.15 | 1.35 | 0.99 | 1.39 | 0.56 | 0.66 | 1.48 | 0.97 | 1.00 |
| 4.65 | 1.01 | 1.10 | 1.25 | 0.92 | 1.43 | 0.49 | 0.66 | 1.39 | 0.91 | 0.96 |
| 4.75 | 1.06 | 1.10 | 1.18 | 0.88 | 1.59 | 0.52 | 0.69 | 1.48 | 1.00 | 1.01 |
| 4.85 | 1.09 | 1.03 | 1.10 | 0.85 | 1.63 | 0.60 | 0.74 | 1.42 | 0.91 | 1.04 |
| 4.95 | 1.13 | 1.03 | 1.02 | 0.83 | 1.67 | 0.54 | 0.76 | 1.07 | 0.95 | 1.08 |
| 5.05 | 1.16 | 0.98 | 0.93 | 0.84 | 1.68 | 0.60 | 0.79 | 1.06 | 0.92 | 1.10 |
| 5.15 | 1.16 | 0.98 | 0.94 | 0.84 | 1.69 | 0.68 | 0.82 | 0.99 | 0.93 | 1.09 |
| 5.25 | 1.16 | 0.97 | 0.87 | 0.86 | 1.65 | 0.64 | 0.85 | 1.03 | 0.97 | 1.12 |
| 5.35 | 1.14 | 0.97 | 0.83 | 0.86 | 1.57 | 0.67 | 0.90 | 1.16 | 1.05 | 1.13 |
| 5.45 | 1.13 | 0.98 | 0.82 | 0.87 | 1.54 | 0.76 | 0.92 | 1.02 | 1.06 | 1.19 |
| 5.55 | 1.10 | 0.99 | 0.83 | 0.89 | 1.47 | 0.83 | 0.96 | 1.22 | 1.13 | 1.19 |
| 5.65 | 1.07 | 1.00 | 0.82 | 0.91 | 1.37 | 0.81 | 0.96 | 1.30 | 1.14 | 1.18 |
| 5.75 | 1.04 | 1.05 | 0.86 | 0.93 | 1.23 | 0.85 | 0.99 | 1.11 | 1.16 | 1.13 |
| 5.85 | 1.03 | 1.06 | 0.87 | 0.96 | 1.19 | 0.94 | 0.97 | 1.26 | 1.14 | 1.08 |
| 5.95 | 0.99 | 1.09 | 0.88 | 0.96 | 1.06 | 0.98 | 0.99 | 1.09 | 1.18 | 1.04 |

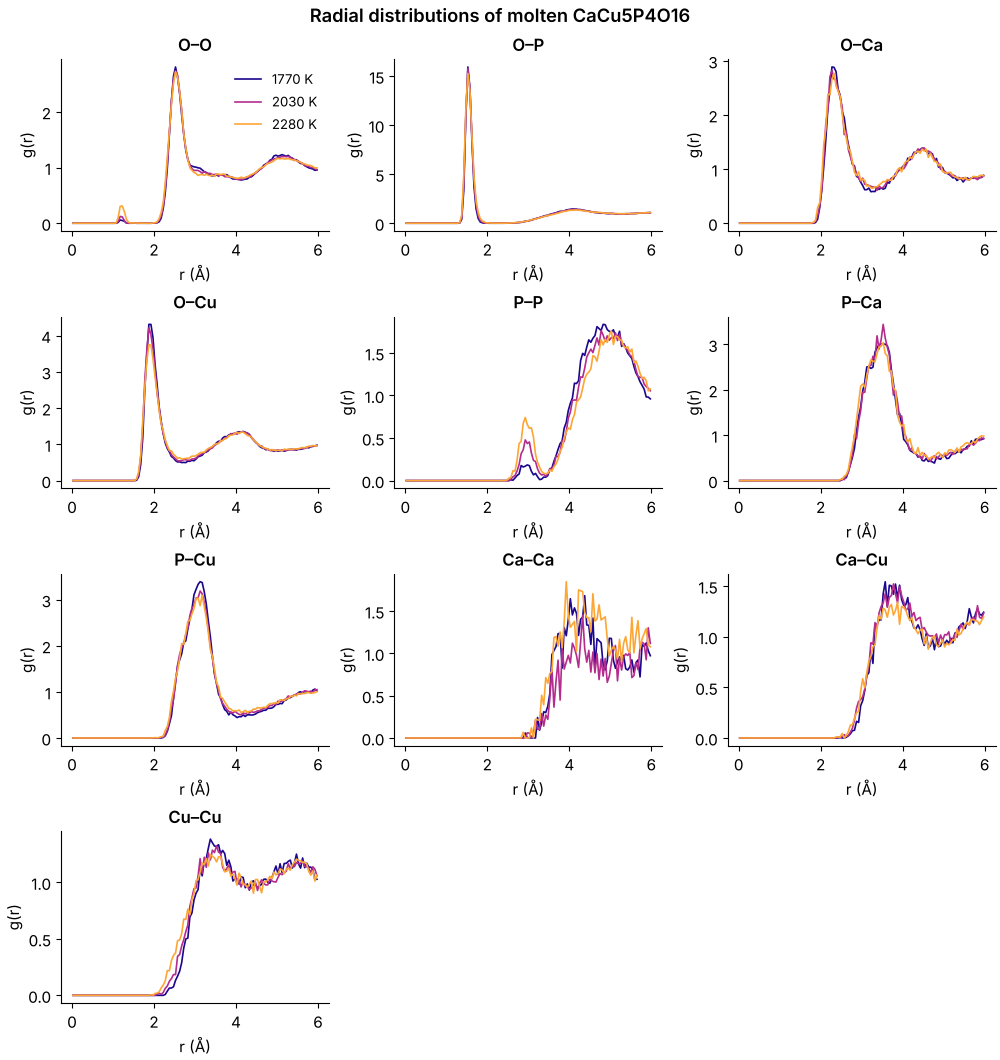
The radial distribution of each pair of elements in molten CaCu5P4O16, at 1770, 2030 and 2280 K.

The number of neighbours is the integral of 4πr²ρ g(r) out to the minimum after the first peak, on the finer steps. A peak under 0.8 doesn't count, and a pair is left out unless g(r), smoothed, then falls to under 1 and under 0.6 of the peak within the range gathered.

| T (K) | Pair | Peak (Å) | Height | Minimum (Å) | Of the second round the first | Of the first round the second |
| --- | --- | --- | --- | --- | --- | --- |
| 1770 | O–O | 2.53 | 2.8 | 4.15 | 12.04 | 12.04 |
| 2030 | O–O | 2.53 | 2.7 | 4.10 | 11.04 | 11.04 |
| 2280 | O–O | 2.53 | 2.7 | 4.05 | 10.15 | 10.15 |
| 1770 | O–P | 1.53 | 15.9 | 2.15 | 1.00 | 4.00 |
| 2030 | O–P | 1.53 | 15.8 | 2.30 | 1.00 | 4.00 |
| 2280 | O–P | 1.53 | 15.3 | 2.30 | 1.00 | 3.99 |
| 1770 | O–Ca | 2.27 | 2.9 | 3.30 | 0.43 | 6.93 |
| 2030 | O–Ca | 2.27 | 2.8 | 3.40 | 0.44 | 7.06 |
| 2280 | O–Ca | 2.33 | 2.8 | 3.30 | 0.40 | 6.40 |
| 1770 | O–Cu | 1.88 | 4.3 | 2.70 | 1.37 | 4.39 |
| 2030 | O–Cu | 1.88 | 4.2 | 2.65 | 1.27 | 4.06 |
| 2280 | O–Cu | 1.88 | 3.7 | 2.75 | 1.26 | 4.03 |
| 1770 | P–Ca | 3.53 | 3.0 | 4.75 | 1.41 | 5.65 |
| 2030 | P–Ca | 3.53 | 3.4 | 4.70 | 1.36 | 5.43 |
| 2280 | P–Ca | 3.53 | 3.0 | 4.70 | 1.30 | 5.20 |
| 1770 | P–Cu | 3.12 | 3.4 | 4.10 | 5.04 | 4.03 |
| 2030 | P–Cu | 3.12 | 3.2 | 4.15 | 4.79 | 3.83 |
| 2280 | P–Cu | 3.18 | 3.1 | 4.20 | 4.71 | 3.77 |
| 1770 | Ca–Ca | 4.03 | 1.6 | 5.50 | 1.63 | 1.63 |

The same integral, out to about a covalent bond's length, shows bonds between elements that were given negative nominal charges, which those charges don't allow for. The crystal's are counted for as many atoms. All runs began from one melt, so any beyond the crystal's may have formed while that was made.

| T (K) | Pair | Within (Å) | Bonds in the box |
| --- | --- | --- | --- |
| crystal at rest | O–O | 1.70 | 0.0 |
| 1770 | O–O | 1.70 | 1.0 |
| 2030 | O–O | 1.70 | 1.9 |
| 2280 | O–O | 1.70 | 5.8 |

## Diffusion

The mean squared displacement of O, in Å²:

| Time (ps) | 1770 K | 2030 K | 2280 K |
| --- | --- | --- | --- |
| 0.1 | 0.50 | 0.61 | 0.77 |
| 0.2 | 0.80 | 1.08 | 1.45 |
| 0.3 | 1.03 | 1.44 | 2.00 |
| 0.4 | 1.22 | 1.74 | 2.46 |
| 0.7 | 1.66 | 2.49 | 3.59 |
| 1.2 | 2.30 | 3.50 | 5.16 |
| 1.9 | 3.10 | 4.69 | 7.01 |
| 3.1 | 4.25 | 6.35 | 9.70 |
| 5.0 | 5.69 | 8.62 | 13.39 |
| 7.5 | 7.26 | 11.34 | 18.18 |
| 10.0 | 8.50 | 13.62 | 22.67 |
| 12.5 | 9.77 | 15.86 | 27.54 |
| 15.0 | 10.81 | 18.26 | 31.77 |
| 17.5 | 11.93 | 20.42 | 36.57 |
| 20.0 | 13.04 | 22.84 | 39.70 |

The mean squared displacement of P, in Å²:

| Time (ps) | 1770 K | 2030 K | 2280 K |
| --- | --- | --- | --- |
| 0.1 | 0.22 | 0.27 | 0.32 |
| 0.2 | 0.38 | 0.51 | 0.65 |
| 0.3 | 0.50 | 0.70 | 0.93 |
| 0.4 | 0.59 | 0.86 | 1.17 |
| 0.7 | 0.78 | 1.23 | 1.74 |
| 1.2 | 1.05 | 1.73 | 2.56 |
| 1.9 | 1.42 | 2.35 | 3.61 |
| 3.1 | 1.96 | 3.28 | 5.35 |
| 5.0 | 2.72 | 4.84 | 8.08 |
| 7.5 | 3.68 | 7.03 | 12.00 |
| 10.0 | 4.57 | 9.04 | 15.93 |
| 12.5 | 5.53 | 11.16 | 20.41 |
| 15.0 | 6.31 | 13.45 | 24.50 |
| 17.5 | 7.29 | 15.65 | 29.24 |
| 20.0 | 8.33 | 18.01 | 32.11 |

The mean squared displacement of Ca, in Å²:

| Time (ps) | 1770 K | 2030 K | 2280 K |
| --- | --- | --- | --- |
| 0.1 | 0.48 | 0.57 | 0.68 |
| 0.2 | 0.76 | 0.99 | 1.25 |
| 0.3 | 0.96 | 1.32 | 1.73 |
| 0.4 | 1.11 | 1.61 | 2.17 |
| 0.7 | 1.46 | 2.35 | 3.33 |
| 1.2 | 1.98 | 3.45 | 5.02 |
| 1.9 | 2.63 | 4.94 | 7.37 |
| 3.1 | 3.68 | 7.55 | 11.28 |
| 5.0 | 5.23 | 11.90 | 16.99 |
| 7.5 | 7.17 | 17.51 | 25.05 |
| 10.0 | 9.18 | 23.07 | 32.85 |
| 12.5 | 11.29 | 28.80 | 41.46 |
| 15.0 | 13.46 | 34.70 | 48.23 |
| 17.5 | 15.81 | 40.65 | 55.69 |
| 20.0 | 17.98 | 47.02 | 63.17 |

The mean squared displacement of Cu, in Å²:

| Time (ps) | 1770 K | 2030 K | 2280 K |
| --- | --- | --- | --- |
| 0.1 | 0.37 | 0.45 | 0.55 |
| 0.2 | 0.78 | 1.00 | 1.34 |
| 0.3 | 1.05 | 1.44 | 2.01 |
| 0.4 | 1.27 | 1.80 | 2.59 |
| 0.7 | 1.80 | 2.69 | 4.12 |
| 1.2 | 2.60 | 3.98 | 6.47 |
| 1.9 | 3.68 | 5.70 | 9.75 |
| 3.1 | 5.45 | 8.46 | 15.38 |
| 5.0 | 7.99 | 12.73 | 24.28 |
| 7.5 | 11.14 | 18.66 | 36.40 |
| 10.0 | 14.54 | 24.51 | 49.28 |
| 12.5 | 17.54 | 30.22 | 61.77 |
| 15.0 | 20.66 | 35.41 | 74.87 |
| 17.5 | 23.73 | 39.89 | 87.12 |
| 20.0 | 27.20 | 44.07 | 97.78 |

D is a sixth of the slope between a tenth and four tenths of the run, with an error from resampling the atoms. The table has it in 10⁻⁵ cm²/s, which is a tenth of an Å²/ps.

| Element | 1770 K | 2030 K | 2280 K |
| --- | --- | --- | --- |
| O | 0.80 ± 0.03 | 1.56 ± 0.07 | 2.97 ± 0.14 |
| P | 0.61 ± 0.05 | 1.46 ± 0.11 | 2.74 ± 0.20 |
| Ca | 1.42 ± 0.22 | 3.89 ± 0.54 | 5.12 ± 0.63 |
| Cu | 2.12 ± 0.13 | 3.51 ± 0.19 | 8.27 ± 0.52 |

No ionic conductivity is given for a run that isn't fluid, or in which 3% of the anions or more are bonded to one another.

## Ionic conductivity

If the ions moved independently with their nominal charges, σ would be Σ N q² D / (V kT), which is 16.02 S/cm when q is in e, D in Å²/ps, V in Å³ and kT in eV. At 1770 K that is 16.02 × (288 × 2² × 0.0802 + 72 × 5² × 0.0614 + 18 × 2² × 0.1424 + 90 × 2² × 0.2118)/(6402 × 0.1525) = 4.75 S/cm. Ions that are bound in a complex move together and carry less. So the second value uses the growth of the squared total dipole, Σ q r, between 1 and 3 ps, in the place of 6 t Σ N q² D. Its error is from five blocks.

| T (K) | Independent (S/cm) | Dipole's growth over 6 t V (e²/Å ps) | Together (S/cm) |
| --- | --- | --- | --- |
| 1770 | 4.75 ± 0.18 | 1.62e-2 ± 4.26e-3 | 1.71 ± 0.45 |
| 2030 | 8.07 ± 0.30 | 2.63e-2 ± 4.30e-3 | 2.41 ± 0.39 |

## Viscosity

The viscosity is V/kT times the integral of a shear stress's correlation with itself. Five independent shear stresses were followed, each in two halves of the run, and the error is the standard error of those ten. The table has the integral in mPa s against its upper limit.

| Limit (ps) | 1770 K | 2030 K | 2280 K |
| --- | --- | --- | --- |
| 0.2 | 2.82 ± 0.17 | 2.44 ± 0.20 | 1.90 ± 0.09 |
| 0.4 | 4.03 ± 0.35 | 3.28 ± 0.32 | 2.38 ± 0.16 |
| 0.6 | 4.81 ± 0.48 | 3.81 ± 0.47 | 2.52 ± 0.23 |
| 0.8 | 5.39 ± 0.59 | 4.17 ± 0.60 | 2.67 ± 0.28 |
| 1.0 | 5.82 ± 0.68 | 4.43 ± 0.73 | 2.80 ± 0.36 |
| 1.2 | 6.22 ± 0.71 | 4.71 ± 0.85 | 2.85 ± 0.44 |
| 1.4 | 6.59 ± 0.77 | 4.95 ± 0.89 | 2.96 ± 0.48 |
| 1.6 | 6.93 ± 0.80 | 5.23 ± 0.93 | 3.06 ± 0.51 |
| 1.8 | 7.26 ± 0.86 | 5.45 ± 1.06 | 3.13 ± 0.60 |
| 2.0 | 7.41 ± 0.94 | 5.57 ± 1.17 | 3.29 ± 0.63 |
| 2.2 | 7.71 ± 1.00 | 5.74 ± 1.31 | 3.48 ± 0.66 |
| 2.4 | 8.14 ± 1.08 | 5.92 ± 1.39 | 3.72 ± 0.68 |
| 2.6 | 8.46 ± 1.17 | 6.17 ± 1.48 | 3.93 ± 0.71 |
| 2.8 | 8.74 ± 1.23 | 6.35 ± 1.54 | 4.12 ± 0.70 |
| 3.0 | 8.94 ± 1.27 | 6.39 ± 1.55 | 4.18 ± 0.77 |
| 3.2 | 9.06 ± 1.36 | 6.37 ± 1.60 | 4.31 ± 0.82 |
| 3.4 | 9.33 ± 1.41 | 6.56 ± 1.67 | 4.44 ± 0.86 |
| 3.6 | 9.32 ± 1.44 | 6.69 ± 1.74 | 4.60 ± 0.83 |
| 3.8 | 9.41 ± 1.49 | 6.67 ± 1.82 | 4.64 ± 0.82 |
| 4.0 | 9.33 ± 1.57 | 6.65 ± 1.85 | 4.78 ± 0.84 |

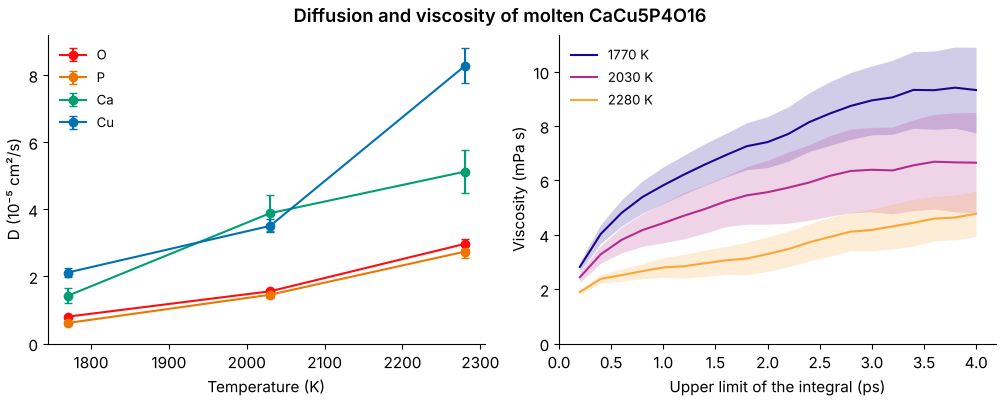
Each element's diffusion coefficient in molten CaCu5P4O16 against temperature (left), and the Green–Kubo integral of its shear stress with its standard error (right). Its noise grows with the limit, so a viscosity is read from the first stretch that rises by under 15%, if there is one, and leaves out any later drift.

Noise grows with the limit, so the value taken is the mean over the first stretch, from 0.6, 1, 1.4 or 2 ps to twice that, in which the integral rises by under 15%. Half that stretch's change is added to its error in quadrature. Failing such a stretch the last is used, and gives only a lower limit if the rise is larger than the error. At 1770 K it is over 8.72 ± 1.59 mPa s, from 2 to 4 ps. At 2030 K it is 6.28 ± 1.65 mPa s, from 2 to 4 ps. At 2280 K it is 2.71 ± 0.37 mPa s, from 0.6 to 1.2 ps.

In the runs of the melt the potential warned, for 8% of the configurations, that its answers are less reliable.

Further known sources of error: the dynamics' short sampling or drift.
